# Local structure and the atoms' vibrations: LiSn2Pd2Cl9, polymorph S1

The nominal charges in LiSn2Pd2Cl9 are Li +1, Sn +2, Pd +2 and Cl -1.

The phonons here are calculated in the learned interatomic potential that was used for the structure search.

Total scattering and X-ray absorption fine structure see distances between atoms, blurred by vibration. Neighbours tend to move together, so the blur is less than their separate motions would give. For two atoms joined by the unit vector d, the mean square relative displacement is σ² = d·U₁·d + d·U₂·d − 2⟨(d·u₁)(d·u₂)⟩, where U is an atom's own mean square displacement and the last term is summed over all the phonons with their phases.

## Polymorph S1

The phonons are the learned potential's, from a supercell of 1582 atoms and a mesh of 12×12×8 wave vectors. Distances are those of its static structure, with no thermal expansion.

### Near contacts

Each row is a set of contacts that symmetry makes equal, in the first shell of its two elements. Two elements are listed if their shortest distance is within 1.25 times the larger of their nearest-neighbour distances. A shell ends at the widest gap in their distances that begins within 1.35 times the shortest. σ² is in Å². The last column is the share of the two atoms' separate motion at 300 K that their moving together removes.

| Pair | Length (Å) | In the primitive cell | σ² at 20 K | σ² at 100 K | σ² at 200 K | σ² at 300 K | σ² at 450 K | σ² at 600 K | Correlation |
| --- | --- | --- | --- | --- | --- | --- | --- | --- | --- |
| Li–Cl | 2.371 | 1 | 0.0093 | 0.0099 | 0.0123 | 0.0159 | 0.0220 | 0.0285 | 80% |
| Li–Cl | 2.382 | 1 | 0.0092 | 0.0101 | 0.0130 | 0.0170 | 0.0236 | 0.0306 | 78% |
| Li–Cl | 2.440 | 1 | 0.0098 | 0.0110 | 0.0147 | 0.0195 | 0.0274 | 0.0357 | 67% |
| Li–Cl | 2.542 | 1 | 0.0156 | 0.0189 | 0.0289 | 0.0405 | 0.0589 | 0.0777 | 65% |
| Li–Cl | 2.700 | 1 | 0.0204 | 0.0321 | 0.0550 | 0.0797 | 0.1177 | 0.1561 | 30% |
| Pd–Cl | 2.299 | 1 | 0.0020 | 0.0021 | 0.0025 | 0.0032 | 0.0044 | 0.0057 | 96% |
| Pd–Cl | 2.303 | 1 | 0.0020 | 0.0021 | 0.0025 | 0.0032 | 0.0044 | 0.0057 | 94% |
| Pd–Cl | 2.307 | 1 | 0.0020 | 0.0021 | 0.0025 | 0.0032 | 0.0044 | 0.0056 | 94% |
| Pd–Cl | 2.319 | 1 | 0.0021 | 0.0022 | 0.0027 | 0.0034 | 0.0048 | 0.0062 | 95% |
| Pd–Cl | 2.468 | 1 | 0.0029 | 0.0033 | 0.0047 | 0.0064 | 0.0092 | 0.0121 | 85% |
| Pd–Cl | 2.534 | 1 | 0.0032 | 0.0038 | 0.0057 | 0.0080 | 0.0115 | 0.0152 | 82% |
| Sn–Cl | 2.317 | 1 | 0.0017 | 0.0017 | 0.0020 | 0.0024 | 0.0033 | 0.0042 | 96% |
| Sn–Cl | 2.331 | 1 | 0.0017 | 0.0018 | 0.0022 | 0.0027 | 0.0037 | 0.0047 | 94% |
| Sn–Cl | 2.344 | 1 | 0.0018 | 0.0019 | 0.0022 | 0.0028 | 0.0038 | 0.0049 | 95% |
| Sn–Cl | 2.353 | 1 | 0.0018 | 0.0019 | 0.0022 | 0.0028 | 0.0038 | 0.0048 | 95% |
| Sn–Cl | 2.391 | 1 | 0.0020 | 0.0020 | 0.0025 | 0.0032 | 0.0044 | 0.0057 | 95% |
| Sn–Cl | 2.442 | 1 | 0.0022 | 0.0024 | 0.0032 | 0.0042 | 0.0059 | 0.0076 | 93% |
| Sn–Cl | 2.717 | 1 | 0.0041 | 0.0060 | 0.0100 | 0.0144 | 0.0212 | 0.0281 | 75% |
| Sn–Pd | 2.478 | 1 | 0.0013 | 0.0014 | 0.0019 | 0.0026 | 0.0037 | 0.0049 | 93% |
| Sn–Pd | 2.486 | 1 | 0.0013 | 0.0014 | 0.0020 | 0.0027 | 0.0039 | 0.0051 | 93% |

Where a shell is narrow, a measurement sees its thermal σ² and the static variance of its lengths added together. By kind, and split at any gap of over 0.2 Å, these are:

| Pair | Contacts in the primitive cell | Mean length (Å) | Static variance (Å²) | Thermal σ² at 20 K (Å²) | At 300 K | Range of lengths (Å) | Range of σ² at 300 K |
| --- | --- | --- | --- | --- | --- | --- | --- |
| Li–Cl | 5 | 2.487 | 0.0150 | 0.0129 | 0.0345 | 2.371 to 2.700 | 0.0159 to 0.0797 |
| Pd–Cl | 6 | 2.372 | 0.0088 | 0.0024 | 0.0046 | 2.299 to 2.534 | 0.0032 to 0.0080 |
| Sn–Cl from 2.32 Å | 6 | 2.363 | 0.0018 | 0.0019 | 0.0030 | 2.317 to 2.442 | 0.0024 to 0.0042 |
| Sn–Cl from 2.72 Å | 1 | 2.717 | 0.0000 | 0.0041 | 0.0144 | 2.717 to 2.717 | 0.0144 to 0.0144 |
| Sn–Pd | 2 | 2.482 | 0.0000 | 0.0013 | 0.0027 | 2.478 to 2.486 | 0.0026 to 0.0027 |

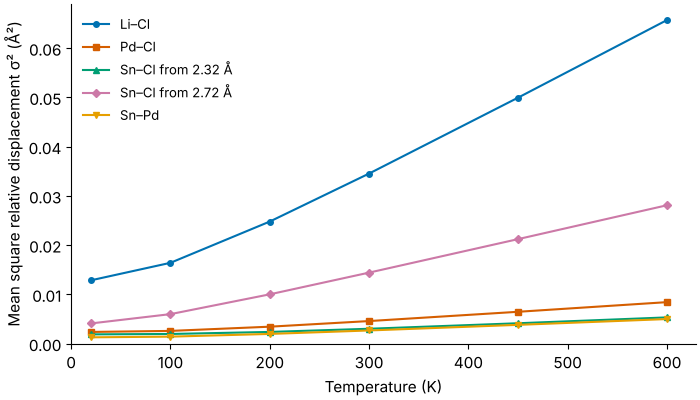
The mean σ² of each kind of near contact in S1. A stiff bond has a small value that rises slowly.

### Pair distribution

Every pair within 13.5 Å adds a Gaussian of variance σ² at its distance. With ρᵢⱼ(r) the pairs of two elements per Å and per atom, each counted from both of its atoms, ρ the atoms per Å³ and w an element's weight, G(r) = Σ wᵢ·wⱼ·ρᵢⱼ(r)/(⟨w⟩²·r) − 4πr·ρ. Here ρ = 1/26.096. For X-rays w is taken as the atomic number, and for neutrons it is the natural element's scattering length in pymatgen's table. That length is negative for Li, whose pairs with the other elements give negative peaks. At 300 K, in 1/Å²:

| r (Å) | X-rays | neutrons |
| --- | --- | --- |
| 1.20 | −0.58 | −0.58 |
| 1.30 | −0.63 | −0.63 |
| 1.40 | −0.67 | −0.67 |
| 1.50 | −0.72 | −0.72 |
| 1.60 | −0.77 | −0.77 |
| 1.70 | −0.82 | −0.82 |
| 1.80 | −0.87 | −0.87 |
| 1.90 | −0.91 | −0.92 |
| 2.00 | −0.96 | −0.97 |
| 2.10 | −1.00 | −1.03 |
| 2.20 | −0.53 | −0.76 |
| 2.30 | 3.42 | 2.01 |
| 2.40 | 2.99 | 1.07 |
| 2.50 | 3.04 | −0.04 |
| 2.60 | −0.48 | −0.94 |
| 2.70 | −0.98 | −1.14 |
| 2.80 | −1.14 | −1.24 |
| 2.90 | −1.27 | −1.33 |
| 3.00 | −1.21 | −1.27 |
| 3.10 | −0.75 | −0.95 |
| 3.20 | 0.19 | −0.24 |
| 3.30 | 1.09 | 0.80 |
| 3.40 | 1.23 | 1.80 |
| 3.50 | 0.74 | 2.33 |
| 3.60 | 0.18 | 2.26 |
| 3.70 | −0.21 | 1.70 |
| 3.80 | −0.36 | 0.97 |
| 3.90 | −0.30 | 0.40 |
| 4.00 | −0.26 | 0.04 |
| 4.10 | −0.34 | −0.20 |
| 4.20 | −0.40 | −0.31 |
| 4.30 | −0.31 | −0.26 |
| 4.40 | −0.17 | −0.16 |
| 4.50 | −0.11 | 0.02 |
| 4.60 | −0.19 | 0.19 |
| 4.70 | −0.48 | −0.27 |
| 4.80 | −0.60 | −0.60 |
| 4.90 | −0.47 | −0.62 |
| 5.00 | −0.42 | −0.66 |
| 5.10 | −0.45 | −0.73 |
| 5.20 | −0.38 | −0.72 |
| 5.30 | −0.33 | −0.64 |
| 5.40 | −0.38 | −0.50 |
| 5.50 | −0.43 | −0.34 |
| 5.60 | −0.39 | −0.23 |
| 5.70 | −0.27 | −0.13 |
| 5.80 | −0.07 | −0.01 |
| 5.90 | 0.20 | 0.13 |
| 6.00 | 0.43 | 0.29 |
| 6.10 | 0.57 | 0.42 |
| 6.20 | 0.66 | 0.50 |
| 6.30 | 0.73 | 0.53 |
| 6.40 | 0.78 | 0.53 |
| 6.50 | 0.79 | 0.54 |
| 6.60 | 0.69 | 0.55 |
| 6.70 | 0.40 | 0.45 |
| 6.80 | 0.01 | 0.22 |
| 6.90 | −0.32 | −0.07 |
| 7.00 | −0.51 | −0.32 |
| 7.10 | −0.56 | −0.48 |
| 7.20 | −0.47 | −0.51 |
| 7.30 | −0.26 | −0.44 |
| 7.40 | 0.05 | −0.29 |
| 7.50 | 0.43 | −0.08 |
| 7.60 | 0.78 | 0.15 |
| 7.70 | 0.98 | 0.37 |
| 7.80 | 0.98 | 0.53 |
| 7.90 | 0.82 | 0.61 |
| 8.00 | 0.57 | 0.59 |

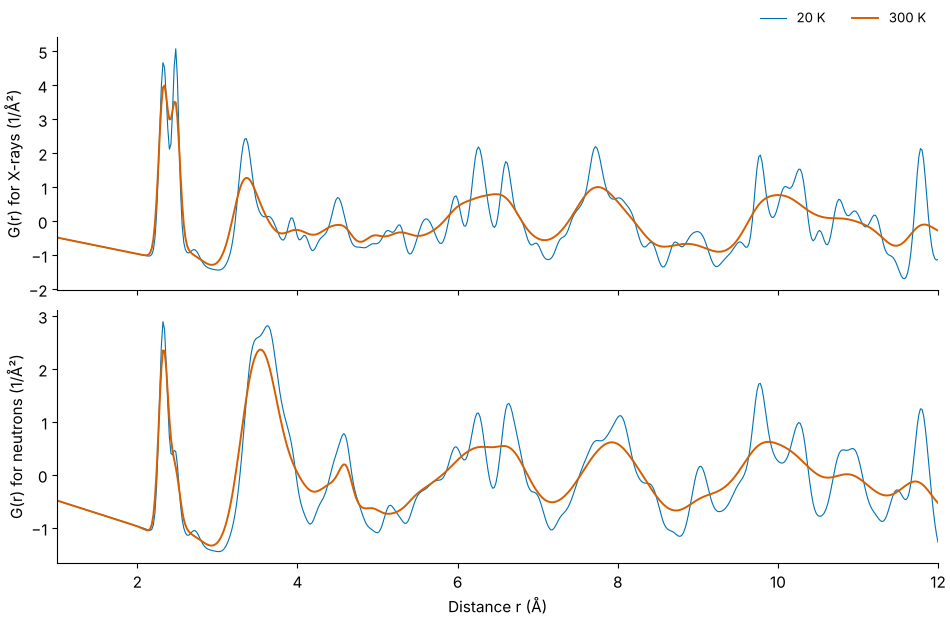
The reduced pair distribution function of S1 at 20 and 300 K, weighted for X-rays and for neutrons. The peaks' widths come from harmonic vibration alone, with no instrument's blur.

### Kinetic energies and isotopes

An atom's kinetic energy K is half of its share of every mode's energy, and its mean force constant is its mass times its mean square angular frequency. K exceeds the classical 3kT/2 by an amount that, when hot, goes as the force constant over the mass, so among one element's sites the stiffest draws the heavy isotopes most. Modes too soft to count elsewhere are given their classical energy here. For a nominal isotope one unit heavier than the element's mean mass m, whether or not it has one, ln β = (K/kT − 3/2)/(m + 1), to first order in the mass. For the first site below at 300 K that is (44.672/25.852 − 1.5)/(6.94 + 1) = 28.72×10⁻³. Between two phases at equilibrium the difference of their 1000 ln β is the vibrational part of the fractionation, per thousand. In the heaviest elements the nucleus's size matters more.

| Element | Atoms | Nearest neighbour (Å) | K at 20 K (meV) | K at 300 K | K at 600 K | Force constant (N/m) | 1000 ln β at 300 K | At 600 K |
| --- | --- | --- | --- | --- | --- | --- | --- | --- |
| Li | 1 | 2.371 | 25.153 | 44.672 | 80.591 | 34 | 28.72 | 7.39 |
| Cl | 1 | 2.382 | 15.124 | 41.335 | 78.860 | 74 | 2.71 | 0.69 |
| Cl | 1 | 2.353 | 15.828 | 41.760 | 79.087 | 87 | 3.16 | 0.81 |
| Cl | 1 | 2.391 | 16.618 | 41.806 | 79.104 | 88 | 3.21 | 0.82 |
| Cl | 1 | 2.344 | 16.307 | 41.882 | 79.150 | 90 | 3.29 | 0.85 |
| Cl | 1 | 2.299 | 20.220 | 42.987 | 79.714 | 122 | 4.47 | 1.15 |
| Cl | 1 | 2.317 | 14.710 | 41.693 | 79.060 | 85 | 3.09 | 0.80 |
| Cl | 1 | 2.371 | 15.941 | 41.233 | 78.800 | 70 | 2.61 | 0.66 |
| Cl | 1 | 2.307 | 19.658 | 42.786 | 79.609 | 116 | 4.25 | 1.09 |
| Cl | 1 | 2.331 | 16.082 | 41.938 | 79.184 | 92 | 3.35 | 0.86 |
| Pd | 1 | 2.299 | 13.519 | 41.006 | 78.693 | 193 | 0.80 | 0.20 |
| Pd | 1 | 2.303 | 14.057 | 41.175 | 78.781 | 208 | 0.86 | 0.22 |
| Sn | 1 | 2.331 | 13.993 | 41.358 | 78.881 | 252 | 0.83 | 0.21 |
| Sn | 1 | 2.317 | 14.083 | 41.445 | 78.927 | 261 | 0.86 | 0.22 |

## Limits

As a test, six supercells were drawn from the harmonic phonons' own distribution of displacements, with zero-point motion. This is the rms force that the harmonic constants miss in them, as a share of the whole, at the first of 100, 300 and 600 K where it passes 40%. The test's supercell is smaller than the phonons', and has harmonic constants of its own. A large share need not shift an element's mean frequency much.

| T (K) | All atoms of S1 | Li | Cl | Pd | Sn |
| --- | --- | --- | --- | --- | --- |
| 100 | 21% | 40% | 22% | 16% | 19% |
| 600 | 48% | 83% | 50% | 33% | 40% |

The motion is harmonic, so the peaks are symmetric. These values have no error bar of their own. In S1 48% of the rms force at 600 K isn't harmonic, so its values at that temperature and above are rough. For Li in S1 40% of the rms force isn't harmonic at 100 K, so that element's motion is rough from there. No separate long-range electric term is added to the phonons, so the splitting of longitudinal from transverse optical modes is missing at Γ and rough near it.


Relaxed in the learned potential, S1 has the same structure as S2, with no atom over 0.01 Å from its counterpart. So these values
  are that one structure's, and can't tell those polymorphs apart.